# Powder patterns and thermal motion: Eu3Nb4CrO16, polymorph S2

DFT here is VASP in r²SCAN+rVV10.

The nominal charges in Eu3Nb4CrO16 are Eu +3, Nb +5, Cr +3 and O -2.

The phonons here are calculated in the learned interatomic potential that was used for the structure search.

A powder pattern is how a laboratory would recognise the phase. The lines' places follow from the cell by Bragg's law, λ = 2d sin θ, and their strengths from the structure factor F = Σ f·exp(−2π² g·U·g)·exp(2πi g·r), summed over the atoms. Here g is the reciprocal vector of length 1/d, r an atom's place, U its tensor of mean square displacements, and f its scattering strength. For X-rays f starts at the atomic number and falls with sin θ/λ, and for neutrons it's a fixed length, which doesn't grow with the atomic number. Both come from standard tables for neutral, natural atoms. The wavelength is set to λ = 1.5406 Å (copper Kα₁) throughout.

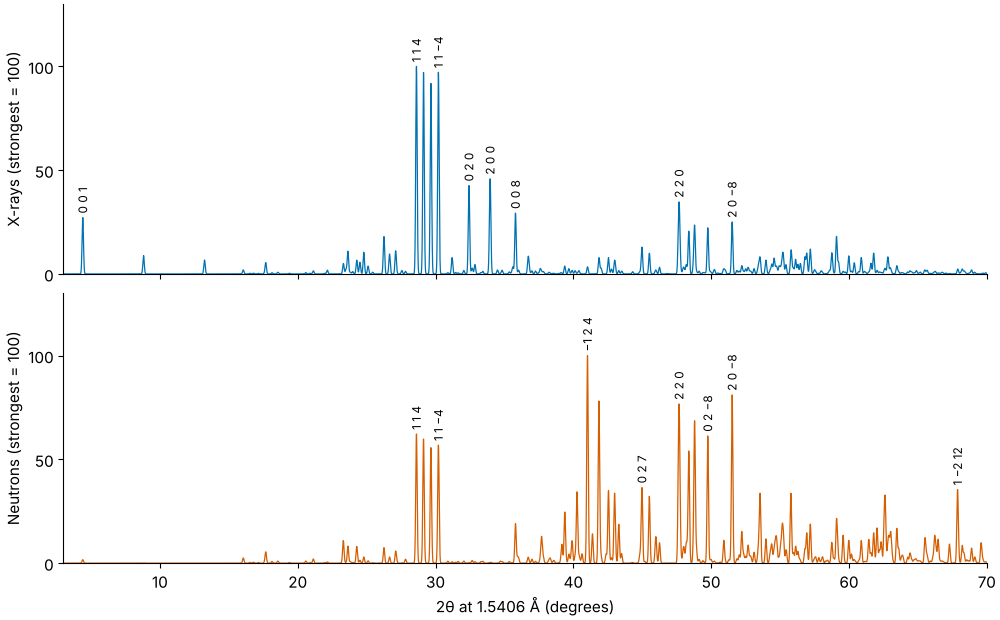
The calculated powder pattern of S2, for X-rays (top) and neutrons (bottom). Lines are given a full width of 0.12°, and some strong peaks are labelled, in the conventional cell of S2, by the reflection that adds the most at their top.

## Polymorph S2

DFT's static cell, in P1, has a = 5.266, b = 5.500 and c = 20.038 Å, with α = 88.4°, β = 87.1° and γ = 90.0°. The thermal strain comes from the learned potential's phonons in twelve strained cells. To first order it is the elastic compliance times Σ E·γ/V, where E is a mode's energy with its zero-point part, γ its Grüneisen tensor and V the volume. At 300 K that gives 0.31%, 0.36% and 0.22% along a, b and c. The cell then has a = 5.282, b = 5.520 and c = 20.082 Å, with α = 88.5°, β = 87.1° and γ = 90.0°, which is 0.9% larger in volume. The fractional coordinates are left as DFT's.

### Thermal motion

An atom of mass m has U = Σ E·e·e*/(m·ω²), averaged over the mesh's wave vectors and summed over the branches, where E is a mode's energy with its zero-point part and e the atom's part of its eigenvector. These come from the learned potential's harmonic phonons, on a mesh of 12×10×2. A finite mesh misses a little of the longest waves' motion. At 300 K the distinct sites have the following, in Å², with B = 8π²U for the mean.

| Element and Wyckoff letter | x | y | z | Least U | Middle | Greatest | Mean U | B |
| --- | --- | --- | --- | --- | --- | --- | --- | --- |
| O a | 0.5603 | 0.0101 | 0.3110 | 0.0042 | 0.0055 | 0.0065 | 0.0054 | 0.43 |
| O a | 0.9075 | 0.1123 | 0.4339 | 0.0040 | 0.0059 | 0.0098 | 0.0066 | 0.52 |
| O a | 0.4853 | 0.9575 | 0.6899 | 0.0039 | 0.0052 | 0.0071 | 0.0054 | 0.43 |
| O a | 0.4927 | 0.0868 | 0.5707 | 0.0039 | 0.0053 | 0.0070 | 0.0054 | 0.42 |
| O a | 0.5346 | 0.4875 | 0.4313 | 0.0042 | 0.0055 | 0.0064 | 0.0054 | 0.43 |
| O a | 0.4475 | 0.5113 | 0.3111 | 0.0042 | 0.0055 | 0.0063 | 0.0053 | 0.42 |
| O a | 0.8772 | 0.4477 | 0.5676 | 0.0041 | 0.0055 | 0.0097 | 0.0064 | 0.51 |
| O a | 0.1003 | 0.5964 | 0.6928 | 0.0041 | 0.0055 | 0.0096 | 0.0064 | 0.50 |
| O a | 0.0492 | 0.6143 | 0.4333 | 0.0041 | 0.0056 | 0.0098 | 0.0065 | 0.51 |
| O a | 0.4228 | 0.9887 | 0.4313 | 0.0042 | 0.0056 | 0.0065 | 0.0054 | 0.43 |
| O a | 0.9932 | 0.9698 | 0.5708 | 0.0039 | 0.0053 | 0.0067 | 0.0053 | 0.42 |
| O a | 0.9849 | 0.0743 | 0.6900 | 0.0039 | 0.0053 | 0.0070 | 0.0054 | 0.43 |
| O a | 0.3785 | 0.6093 | 0.5675 | 0.0042 | 0.0057 | 0.0097 | 0.0065 | 0.51 |
| O a | 0.6002 | 0.4354 | 0.6928 | 0.0041 | 0.0054 | 0.0096 | 0.0064 | 0.50 |
| O a | 0.0756 | 0.8860 | 0.3086 | 0.0040 | 0.0059 | 0.0097 | 0.0065 | 0.52 |
| O a | 0.9327 | 0.3846 | 0.3093 | 0.0041 | 0.0056 | 0.0097 | 0.0064 | 0.51 |
| O a | 0.0440 | 0.9423 | 0.8296 | 0.0037 | 0.0044 | 0.0065 | 0.0049 | 0.39 |
| O a | 0.1248 | 0.1234 | 0.9374 | 0.0035 | 0.0047 | 0.0081 | 0.0054 | 0.43 |
| O a | 0.4860 | 0.9094 | 0.1707 | 0.0037 | 0.0044 | 0.0065 | 0.0049 | 0.39 |
| O a | 0.4042 | 0.1113 | 0.0626 | 0.0035 | 0.0047 | 0.0081 | 0.0054 | 0.43 |
| O a | 0.6000 | 0.3734 | 0.9492 | 0.0035 | 0.0048 | 0.0075 | 0.0053 | 0.41 |
| O a | 0.4152 | 0.5897 | 0.8257 | 0.0041 | 0.0056 | 0.0087 | 0.0061 | 0.48 |
| O a | 0.9286 | 0.3628 | 0.0507 | 0.0035 | 0.0048 | 0.0075 | 0.0052 | 0.41 |
| O a | 0.1156 | 0.5569 | 0.1748 | 0.0041 | 0.0056 | 0.0086 | 0.0061 | 0.48 |
| O a | 0.6240 | 0.8652 | 0.9378 | 0.0035 | 0.0047 | 0.0081 | 0.0054 | 0.43 |
| O a | 0.5447 | 0.0643 | 0.8294 | 0.0037 | 0.0044 | 0.0065 | 0.0049 | 0.39 |
| O a | 0.9050 | 0.8526 | 0.0625 | 0.0035 | 0.0047 | 0.0081 | 0.0055 | 0.43 |
| O a | 0.9853 | 0.0320 | 0.1706 | 0.0037 | 0.0045 | 0.0062 | 0.0048 | 0.38 |
| O a | 0.4287 | 0.6031 | 0.0507 | 0.0035 | 0.0048 | 0.0075 | 0.0053 | 0.41 |
| O a | 0.6146 | 0.3843 | 0.1749 | 0.0042 | 0.0058 | 0.0086 | 0.0062 | 0.49 |
| O a | 0.0997 | 0.6131 | 0.9493 | 0.0034 | 0.0048 | 0.0075 | 0.0052 | 0.41 |
| O a | 0.9150 | 0.4173 | 0.8255 | 0.0040 | 0.0056 | 0.0087 | 0.0061 | 0.48 |
| Cr a | 0.7644 | 0.6327 | 0.0002 | 0.0030 | 0.0032 | 0.0033 | 0.0032 | 0.25 |
| Cr a | 0.2640 | 0.3434 | 0.0000 | 0.0029 | 0.0032 | 0.0033 | 0.0032 | 0.25 |
| Nb a | 0.2404 | 0.8205 | 0.6300 | 0.0028 | 0.0033 | 0.0035 | 0.0032 | 0.25 |
| Nb a | 0.7392 | 0.2232 | 0.6302 | 0.0028 | 0.0033 | 0.0035 | 0.0032 | 0.25 |
| Nb a | 0.2844 | 0.7506 | 0.3713 | 0.0030 | 0.0034 | 0.0035 | 0.0033 | 0.26 |
| Nb a | 0.6976 | 0.2475 | 0.3718 | 0.0029 | 0.0034 | 0.0035 | 0.0033 | 0.26 |
| Nb a | 0.2186 | 0.7899 | 0.1121 | 0.0028 | 0.0032 | 0.0037 | 0.0032 | 0.25 |
| Nb a | 0.7173 | 0.1641 | 0.1123 | 0.0028 | 0.0032 | 0.0037 | 0.0032 | 0.26 |
| Nb a | 0.3110 | 0.8116 | 0.8879 | 0.0028 | 0.0032 | 0.0037 | 0.0032 | 0.26 |
| Nb a | 0.8106 | 0.1849 | 0.8882 | 0.0029 | 0.0032 | 0.0036 | 0.0032 | 0.26 |
| Eu a | 0.7172 | 0.7811 | 0.5009 | 0.0033 | 0.0039 | 0.0040 | 0.0037 | 0.29 |
| Eu a | 0.2639 | 0.2694 | 0.7586 | 0.0036 | 0.0037 | 0.0039 | 0.0037 | 0.29 |
| Eu a | 0.2108 | 0.2904 | 0.5009 | 0.0035 | 0.0036 | 0.0041 | 0.0037 | 0.29 |
| Eu a | 0.7645 | 0.7506 | 0.7586 | 0.0036 | 0.0037 | 0.0039 | 0.0037 | 0.29 |
| Eu a | 0.2637 | 0.2176 | 0.2424 | 0.0033 | 0.0038 | 0.0041 | 0.0037 | 0.29 |
| Eu a | 0.7705 | 0.7081 | 0.2424 | 0.0035 | 0.0036 | 0.0042 | 0.0037 | 0.29 |

| T (K) | Mean U of O | Mean U of Cr | Mean U of Nb | Mean U of Eu |
| --- | --- | --- | --- | --- |
| 0 | 0.0029 | 0.0013 | 0.0010 | 0.0009 |
| 100 | 0.0033 | 0.0016 | 0.0014 | 0.0015 |
| 200 | 0.0043 | 0.0023 | 0.0023 | 0.0026 |
| 300 | 0.0057 | 0.0032 | 0.0032 | 0.0037 |
| 400 | 0.0071 | 0.0041 | 0.0042 | 0.0049 |
| 600 | 0.0102 | 0.0060 | 0.0063 | 0.0073 |
| 900 | 0.0150 | 0.0088 | 0.0094 | 0.0109 |

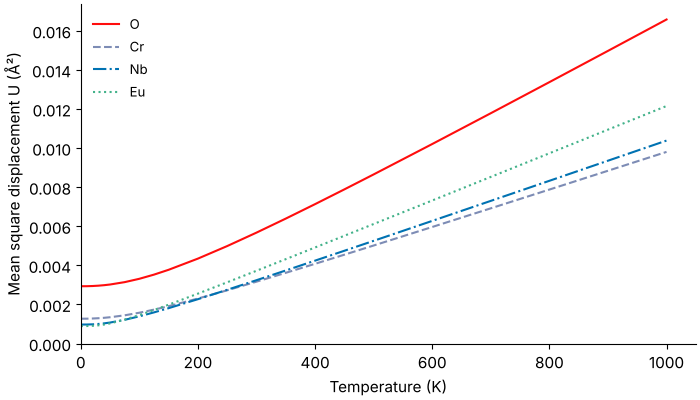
The harmonic mean square displacement along one direction in S2, averaged over directions and over each element's atoms. What remains at 0 K is zero-point motion.

### The strongest X-ray line, worked through

For 1 1 4, d = 3.1170 Å, so 2θ = 28.61° and sin θ/λ = 0.1604 per Å. Each element's sum is over its atoms in the calculated cell of 48, and holds their phases and thermal factors.

| Element | f (electrons) | Sum, real part | Imaginary part |
| --- | --- | --- | --- |
| O | 6.30 | −0.613 | −0.014 |
| Cr | 19.65 | −1.572 | −0.026 |
| Nb | 34.32 | −6.591 | −0.137 |
| Eu | 54.51 | −5.720 | −0.136 |

Adding f times each sum gives |F| = 572.9 electrons. The line's strength is |F|² times the number of equivalent reflections, 2, times the Lorentz and polarisation factor (1 + cos²2θ)/(sin²θ·cos θ) = 29.9. Neutrons have the same form without the factor 1 + cos²2θ.

### Lines

From 2θ = 3.1° to 70°, 288 distinct reflections reach 1% of the strongest for X-rays or for neutrons. These are the 150 strongest. Reflections that overlap are listed apart.

| h k l | d (Å) | 2θ (°) | Equivalents | X-ray F (electrons) | X-ray strength (strongest = 100) | Neutron F (fm) | Neutron strength (strongest = 100) |
| --- | --- | --- | --- | --- | --- | --- | --- |
| 0 0 1 | 20.0494 | 4.40 | 2 | 44.4 | 27.2 | 2.5 | 2.1 |
| 0 0 2 | 10.0247 | 8.81 | 2 | 50.9 | 8.9 | 1.2 | 0.1 |
| 0 0 3 | 6.6831 | 13.24 | 2 | 66.8 | 6.7 | 0.4 | 0.0 |
| 0 0 4 | 5.0123 | 17.68 | 2 | 80.7 | 5.4 | 18.0 | 6.7 |
| 1 −1 0 | 3.8154 | 23.30 | 2 | 64.7 | 2.0 | 25.4 | 7.8 |
| 1 1 0 | 3.8105 | 23.33 | 2 | 83.5 | 3.3 | 22.8 | 6.3 |
| 1 −1 1 | 3.7609 | 23.64 | 2 | 99.6 | 4.5 | 6.1 | 0.4 |
| 0 1 4 | 3.7598 | 23.64 | 2 | 118.8 | 6.4 | 28.7 | 9.7 |
| 0 1 −4 | 3.6623 | 24.28 | 2 | 124.2 | 6.7 | 29.9 | 10.0 |
| 1 1 2 | 3.6286 | 24.51 | 2 | 115.5 | 5.6 | 12.5 | 1.7 |
| 1 −1 2 | 3.5880 | 24.79 | 2 | 159.4 | 10.5 | 18.6 | 3.7 |
| 1 1 3 | 3.3913 | 26.26 | 2 | 222.4 | 18.1 | 31.1 | 9.3 |
| 1 −1 3 | 3.3402 | 26.67 | 2 | 137.9 | 6.7 | 19.5 | 3.6 |
| −1 1 3 | 3.2873 | 27.10 | 2 | 164.1 | 9.2 | 20.3 | 3.8 |
| 1 1 4 | 3.1170 | 28.61 | 2 | 572.9 | 100.0 | 97.1 | 77.3 |
| 1 −1 4 | 3.0634 | 29.13 | 2 | 575.8 | 97.3 | 97.0 | 74.6 |
| −1 1 4 | 3.0092 | 29.66 | 2 | 570.8 | 91.9 | 95.1 | 69.3 |
| 1 1 −4 | 2.9562 | 30.21 | 2 | 599.0 | 97.4 | 97.8 | 70.9 |
| 0 0 7 | 2.8642 | 31.20 | 2 | 176.4 | 7.9 | 11.0 | 0.9 |
| 0 2 0 | 2.7589 | 32.43 | 2 | 427.5 | 42.6 | 6.0 | 0.2 |
| 0 2 −1 | 2.7234 | 32.86 | 2 | 141.5 | 4.5 | 11.8 | 0.9 |
| 2 0 0 | 2.6375 | 33.96 | 2 | 460.0 | 44.6 | 3.9 | 0.1 |
| 0 0 8 | 2.5062 | 35.80 | 2 | 395.3 | 29.3 | 66.2 | 23.7 |
| 2 0 4 | 2.3845 | 37.69 | 2 | 73.8 | 0.9 | 55.1 | 14.9 |
| −2 1 2 | 2.2986 | 39.16 | 2 | 16.6 | 0.0 | 37.0 | 6.3 |
| 2 0 −4 | 2.2867 | 39.37 | 2 | 156.3 | 3.7 | 74.8 | 25.4 |
| 2 1 −2 | 2.2850 | 39.40 | 2 | 26.0 | 0.1 | 33.3 | 5.0 |
| −1 1 7 | 2.2705 | 39.66 | 2 | 125.0 | 2.3 | 31.2 | 4.4 |
| 2 0 5 | 2.2568 | 39.91 | 2 | 104.3 | 1.6 | 52.7 | 12.3 |
| 0 2 −5 | 2.2454 | 40.13 | 2 | 104.4 | 1.6 | 31.3 | 4.3 |
| 1 2 4 | 2.2381 | 40.26 | 2 | 40.0 | 0.2 | 98.7 | 42.6 |
| −2 1 3 | 2.2187 | 40.63 | 2 | 12.5 | 0.0 | 36.0 | 5.6 |
| 2 1 −3 | 2.2013 | 40.97 | 2 | 20.2 | 0.1 | 34.6 | 5.1 |
| 1 −2 4 | 2.1984 | 41.02 | 2 | 64.4 | 0.6 | 102.5 | 44.3 |
| −1 2 4 | 2.1981 | 41.03 | 2 | 140.6 | 2.7 | 122.0 | 62.8 |
| 2 1 4 | 2.1980 | 41.03 | 2 | 26.7 | 0.1 | 59.9 | 15.2 |
| 2 −1 4 | 2.1799 | 41.39 | 2 | 19.9 | 0.1 | 65.2 | 17.6 |
| 1 2 −4 | 2.1569 | 41.85 | 2 | 194.9 | 5.0 | 144.6 | 85.2 |
| 0 2 6 | 2.1556 | 41.88 | 2 | 143.7 | 2.7 | 43.5 | 7.7 |
| 2 0 −5 | 2.1539 | 41.91 | 2 | 62.3 | 0.5 | 49.4 | 9.9 |
| 1 2 5 | 2.1314 | 42.37 | 2 | 11.8 | 0.0 | 36.5 | 5.3 |
| 2 0 6 | 2.1234 | 42.54 | 2 | 223.4 | 6.4 | 81.6 | 26.4 |
| −2 1 4 | 2.1224 | 42.56 | 2 | 113.0 | 1.6 | 68.0 | 18.3 |
| 2 1 −4 | 2.1027 | 42.98 | 2 | 175.7 | 3.9 | 92.9 | 33.5 |
| 0 2 −6 | 2.1004 | 43.03 | 2 | 165.5 | 3.4 | 54.5 | 11.5 |
| −1 2 5 | 2.0880 | 43.30 | 2 | 106.2 | 1.4 | 72.4 | 20.1 |
| 2 −1 5 | 2.0789 | 43.50 | 2 | 82.0 | 0.8 | 38.9 | 5.8 |
| −2 1 5 | 2.0168 | 44.91 | 2 | 94.7 | 1.0 | 33.9 | 4.1 |
| 0 2 7 | 2.0137 | 44.98 | 2 | 333.1 | 12.5 | 110.2 | 43.6 |
| 2 1 6 | 1.9923 | 45.49 | 2 | 62.7 | 0.4 | 33.8 | 4.0 |
| 2 0 7 | 1.9913 | 45.52 | 2 | 295.3 | 9.6 | 101.9 | 36.5 |
| 2 −1 6 | 1.9714 | 46.00 | 2 | 111.8 | 1.3 | 60.3 | 12.6 |
| 0 2 −7 | 1.9613 | 46.25 | 2 | 173.9 | 3.2 | 59.9 | 12.3 |
| 2 −2 0 | 1.9077 | 47.63 | 2 | 432.0 | 18.5 | 124.1 | 50.1 |
| 2 2 0 | 1.9052 | 47.70 | 2 | 483.0 | 23.1 | 139.8 | 63.5 |
| 2 −2 1 | 1.9024 | 47.77 | 2 | 160.9 | 2.6 | 48.9 | 7.7 |
| −2 2 1 | 1.8958 | 47.95 | 2 | 137.3 | 1.8 | 40.1 | 5.2 |
| 2 0 −7 | 1.8928 | 48.03 | 2 | 160.9 | 2.5 | 49.1 | 7.7 |
| 2 2 −1 | 1.8869 | 48.19 | 2 | 208.5 | 4.2 | 58.2 | 10.8 |
| 2 1 7 | 1.8835 | 48.28 | 2 | 99.0 | 0.9 | 45.7 | 6.6 |
| 2 −2 2 | 1.8805 | 48.36 | 2 | 155.9 | 2.3 | 45.1 | 6.5 |
| 0 2 8 | 1.8799 | 48.38 | 2 | 433.8 | 18.0 | 136.6 | 59.1 |
| −2 2 2 | 1.8677 | 48.72 | 2 | 203.7 | 3.9 | 51.9 | 8.4 |
| 2 0 8 | 1.8647 | 48.80 | 2 | 488.5 | 22.4 | 162.3 | 82.3 |
| 1 −2 7 | 1.8602 | 48.92 | 2 | 75.2 | 0.5 | 45.8 | 6.5 |
| 0 2 −8 | 1.8312 | 49.75 | 2 | 497.8 | 22.3 | 159.0 | 76.4 |
| 1 2 8 | 1.7920 | 50.92 | 2 | 154.9 | 2.0 | 68.2 | 13.5 |
| 2 0 −8 | 1.7724 | 51.52 | 2 | 548.5 | 25.0 | 187.2 | 100.0 |
| 0 2 9 | 1.7560 | 52.04 | 2 | 126.8 | 1.3 | 41.1 | 4.7 |
| 1 −2 8 | 1.7506 | 52.21 | 2 | 138.8 | 1.6 | 47.2 | 6.2 |
| −1 2 8 | 1.7503 | 52.22 | 2 | 151.6 | 1.9 | 63.9 | 11.4 |
| 2 0 9 | 1.7462 | 52.35 | 2 | 112.3 | 1.0 | 43.7 | 5.3 |
| 0 3 4 | 1.7416 | 52.50 | 2 | 174.7 | 2.4 | 37.7 | 3.9 |
| 1 3 0 | 1.7360 | 52.68 | 2 | 139.0 | 1.5 | 46.2 | 5.9 |
| 1 3 2 | 1.7227 | 53.12 | 2 | 137.1 | 1.5 | 38.8 | 4.1 |
| −1 3 2 | 1.7142 | 53.40 | 2 | 184.2 | 2.6 | 46.5 | 5.8 |
| 0 3 −4 | 1.7121 | 53.48 | 2 | 201.5 | 3.1 | 51.0 | 7.0 |
| 1 2 −8 | 1.7099 | 53.55 | 2 | 220.1 | 3.7 | 109.0 | 31.9 |
| 1 −3 2 | 1.7095 | 53.56 | 2 | 184.9 | 2.6 | 47.3 | 6.0 |
| 1 3 3 | 1.6975 | 53.97 | 2 | 276.2 | 5.7 | 68.5 | 12.4 |
| 0 3 5 | 1.6887 | 54.28 | 2 | 154.0 | 1.7 | 45.2 | 5.3 |
| 1 2 9 | 1.6861 | 54.37 | 2 | 108.5 | 0.9 | 43.1 | 4.8 |
| −1 3 3 | 1.6849 | 54.41 | 2 | 225.6 | 3.7 | 51.0 | 6.8 |
| 1 1 11 | 1.6806 | 54.56 | 2 | 312.6 | 7.1 | 53.3 | 7.4 |
| 2 1 −8 | 1.6779 | 54.66 | 2 | 92.8 | 0.6 | 53.0 | 7.3 |
| 3 −1 0 | 1.6759 | 54.73 | 2 | 111.5 | 0.9 | 37.9 | 3.7 |
| 3 1 0 | 1.6747 | 54.77 | 2 | 158.4 | 1.8 | 51.9 | 7.0 |
| 3 1 2 | 1.6672 | 55.04 | 2 | 197.2 | 2.8 | 62.6 | 10.0 |
| 3 −1 2 | 1.6640 | 55.15 | 2 | 262.8 | 4.9 | 79.3 | 16.1 |
| 1 3 4 | 1.6619 | 55.23 | 2 | 315.2 | 7.0 | 61.8 | 9.7 |
| 2 0 −9 | 1.6608 | 55.27 | 2 | 130.9 | 1.2 | 48.9 | 6.1 |
| 1 −1 11 | 1.6566 | 55.42 | 2 | 241.1 | 4.1 | 42.3 | 4.5 |
| 1 −2 9 | 1.6472 | 55.76 | 2 | 105.3 | 0.8 | 53.8 | 7.3 |
| −1 2 9 | 1.6469 | 55.78 | 2 | 169.5 | 2.0 | 85.4 | 18.3 |
| 3 1 3 | 1.6465 | 55.79 | 2 | 226.4 | 3.6 | 61.2 | 9.4 |
| −1 3 4 | 1.6458 | 55.82 | 2 | 291.9 | 5.9 | 61.2 | 9.4 |
| 3 −1 3 | 1.6413 | 55.98 | 2 | 154.5 | 1.6 | 42.1 | 4.4 |
| 1 −3 4 | 1.6374 | 56.12 | 2 | 312.3 | 6.7 | 53.3 | 7.1 |
| −1 1 11 | 1.6329 | 56.29 | 2 | 255.2 | 4.4 | 51.5 | 6.6 |
| 2 2 7 | 1.6281 | 56.47 | 2 | 269.0 | 4.9 | 15.9 | 0.6 |
| 1 3 −4 | 1.6197 | 56.79 | 2 | 346.4 | 8.0 | 58.0 | 8.2 |
| 3 1 4 | 1.6160 | 56.94 | 2 | 384.2 | 9.8 | 85.7 | 17.9 |
| 1 1 −11 | 1.6102 | 57.16 | 2 | 200.4 | 2.6 | 41.8 | 4.2 |
| 3 −1 4 | 1.6091 | 57.20 | 2 | 368.0 | 8.9 | 83.3 | 16.7 |
| −3 1 4 | 1.5705 | 58.75 | 2 | 376.2 | 8.7 | 71.3 | 11.8 |
| 3 1 −4 | 1.5621 | 59.09 | 2 | 415.8 | 10.5 | 73.2 | 12.3 |
| 1 1 12 | 1.5620 | 59.09 | 2 | 347.9 | 7.4 | 70.1 | 11.3 |
| 2 −1 10 | 1.5603 | 59.17 | 2 | 91.3 | 0.5 | 58.8 | 7.9 |
| 2 2 8 | 1.5585 | 59.24 | 2 | 289.1 | 5.1 | 14.7 | 0.5 |
| 1 −2 10 | 1.5507 | 59.57 | 2 | 128.5 | 1.0 | 76.0 | 13.1 |
| −1 2 10 | 1.5505 | 59.58 | 2 | 69.9 | 0.3 | 40.6 | 3.7 |
| 1 −1 12 | 1.5410 | 59.98 | 2 | 379.4 | 8.5 | 77.8 | 13.6 |
| 2 0 11 | 1.5364 | 60.18 | 2 | 42.4 | 0.1 | 49.1 | 5.4 |
| 2 −2 8 | 1.5317 | 60.39 | 2 | 301.9 | 5.3 | 20.0 | 0.9 |
| −1 1 12 | 1.5202 | 60.89 | 2 | 372.8 | 7.9 | 78.5 | 13.5 |
| −2 1 10 | 1.5082 | 61.43 | 2 | 62.1 | 0.2 | 55.6 | 6.7 |
| 2 3 0 | 1.5077 | 61.45 | 2 | 109.3 | 0.7 | 57.7 | 7.2 |
| −2 2 8 | 1.5046 | 61.59 | 2 | 294.5 | 4.8 | 30.8 | 2.0 |
| −2 3 1 | 1.5045 | 61.60 | 2 | 67.8 | 0.3 | 41.6 | 3.7 |
| 1 1 −12 | 1.5001 | 61.79 | 2 | 425.0 | 9.9 | 90.7 | 17.7 |
| 1 2 11 | 1.4950 | 62.03 | 2 | 134.4 | 1.0 | 93.7 | 18.7 |
| 2 1 −10 | 1.4915 | 62.19 | 2 | 35.2 | 0.1 | 41.7 | 3.7 |
| 2 1 11 | 1.4884 | 62.33 | 2 | 89.0 | 0.4 | 75.2 | 12.0 |
| 3 2 1 | 1.4841 | 62.53 | 2 | 85.5 | 0.4 | 54.9 | 6.4 |
| 3 −2 0 | 1.4836 | 62.56 | 2 | 121.5 | 0.8 | 75.6 | 12.1 |
| 3 −2 1 | 1.4827 | 62.60 | 2 | 98.6 | 0.5 | 59.6 | 7.5 |
| 3 2 0 | 1.4819 | 62.64 | 2 | 184.9 | 1.8 | 108.5 | 24.8 |
| 3 2 2 | 1.4782 | 62.81 | 2 | 95.9 | 0.5 | 58.6 | 7.2 |
| 2 2 −8 | 1.4781 | 62.82 | 2 | 373.2 | 7.4 | 30.4 | 1.9 |
| −3 2 1 | 1.4765 | 62.89 | 2 | 126.6 | 0.8 | 76.7 | 12.3 |
| 3 −2 2 | 1.4738 | 63.02 | 2 | 143.2 | 1.1 | 82.3 | 14.1 |
| 2 −1 11 | 1.4720 | 63.11 | 2 | 39.7 | 0.1 | 43.8 | 4.0 |
| 3 2 3 | 1.4645 | 63.47 | 2 | 137.2 | 1.0 | 72.7 | 10.9 |
| 2 3 4 | 1.4644 | 63.47 | 2 | 160.7 | 1.3 | 57.1 | 6.7 |
| 1 −2 11 | 1.4616 | 63.61 | 2 | 62.4 | 0.2 | 42.7 | 3.7 |
| 2 0 12 | 1.4450 | 64.43 | 2 | 163.9 | 1.4 | 52.2 | 5.5 |
| −2 1 11 | 1.4237 | 65.51 | 2 | 66.3 | 0.2 | 75.3 | 11.2 |
| 1 −3 8 | 1.4224 | 65.58 | 2 | 60.1 | 0.2 | 44.5 | 3.9 |
| 1 2 12 | 1.4103 | 66.21 | 2 | 61.7 | 0.2 | 86.6 | 14.6 |
| 2 1 −11 | 1.4083 | 66.32 | 2 | 37.6 | 0.1 | 62.3 | 7.5 |
| 2 1 12 | 1.4055 | 66.47 | 2 | 93.4 | 0.4 | 84.7 | 13.9 |
| 2 −1 12 | 1.3904 | 67.29 | 2 | 68.4 | 0.2 | 77.6 | 11.4 |
| 2 0 −12 | 1.3801 | 67.86 | 2 | 11.5 | 0.0 | 86.7 | 14.1 |
| 1 −2 12 | 1.3798 | 67.87 | 2 | 54.4 | 0.1 | 92.1 | 15.9 |
| −1 2 12 | 1.3795 | 67.89 | 2 | 32.2 | 0.0 | 74.2 | 10.3 |
| 0 4 1 | 1.3787 | 67.94 | 2 | 69.7 | 0.2 | 59.3 | 6.6 |
| 0 4 −1 | 1.3737 | 68.21 | 2 | 223.4 | 2.2 | 73.6 | 10.1 |
| 0 4 2 | 1.3715 | 68.34 | 2 | 139.4 | 0.9 | 52.3 | 5.1 |
| 0 4 −2 | 1.3617 | 68.90 | 2 | 186.1 | 1.5 | 54.7 | 5.5 |
| 1 2 −12 | 1.3500 | 69.58 | 2 | 7.1 | 0.0 | 79.4 | 11.5 |

## Limits

Texture, absorption, anomalous scattering and diffuse scattering are left out. The neutron pattern is the nuclei's alone, with no magnetic lines. Neutrons are strongly absorbed by natural Eu, and that absorption is left out. No separate long-range electric term is added to the phonons, so the splitting of longitudinal from transverse optical modes is missing at Γ and rough near it.


DFT did not finish relaxing S2, so its peaks' angles, and their shifts in the learned potential's cell, are for a cell that isn't
  at DFT's minimum.